# The statistical mechanics of Er3Al4O4F13

The nominal charges in Er3Al4O4F13 are Er +3, Al +3, O -2 and F -1. This works out the orderings within each of its polymorphs, which polymorph is lowest at each temperature, and whether it would split into other compounds. These energies come from a learned interatomic potential, not from DFT, and are for static structures at zero pressure. Heights are in meV per atom above the lowest state that the search found. A structure is given by its space group, its conventional cell in Å and degrees, and one atom of each site, with its Wyckoff position and fractional coordinates. Wave vectors and meshes refer to the primitive cell that was calculated, which isn't always the one printed. An atom's neighbours are those within 1.2 times the distance of its nearest, with each distance scaled by the two atoms' covalent radii, and any within the sum of those radii.

## Exchanges

The energy in eV to exchange two atoms and relax, from the cheapest to the dearest exchange tried:
In S1, in a cell of 48 atoms: O with F, 1.07 to 1.87; Al with Er, 2.01 to 3.03.
In S2, in a cell of 48 atoms: O with F, 0.57 to 2.25; Al with Er, 0.57 to 3.31.
In S3, in a cell of 48 atoms: O with F, 0.73 to 1.24; Al with Er, 2.02 to 3.53.
In S4, in a cell of 48 atoms: O with F, 0.72 to 1.56; Al with Er, 0.79 to 2.70.
In S5, in a cell of 48 atoms: O with F, 0.78 to 1.87; Al with Er, 1.03 to 2.95.
In S6, in a cell of 48 atoms: O with F, 0.53 to 2.73; Al with Er, 1.46 to 3.17.
In S7, in a cell of 48 atoms: O with F, 0.61 to 2.01; Al with Er, 1.19 to 2.79.
In S9, in a cell of 48 atoms: O with F, 0.36 to 1.58; Al with Er, 1.48 to 2.39.
In S10, in a cell of 48 atoms: O with F, 0.75 to 1.66; Al with Er, 1.60 to 3.06.
In S12, in a cell of 48 atoms: O with F, 0.69 to 2.88; Al with Er, 1.46 to 2.94.
In S16, in a cell of 48 atoms: O with F, 0.51 to 1.76; Al with Er, 0.70 to 2.22.

## Framework F1

Framework F1 was taken from state S6. In its cell of 48 atoms, O and F share sites, which gives 18156204 arrangements. With the shared sites taken as alike it has space group P1, and 2 symmetry operations map the cell on itself. 2107 distinct ones were relaxed. A lattice cluster expansion proposed most of them, by importance sampling, but every energy is the potential's own. In 579 the atoms left the framework as they relaxed.

At 300 K, kT = 0.02585 eV. For F1, the 10 largest terms g exp(−ΔE/kT), with ΔE in eV for the cell of 48 atoms above its lowest ordering, and g the number of arrangements that an ordering stands for:
1 × exp(−0.0000/0.02585) = 1
1 × exp(−0.2482/0.02585) = 6.765e-05
2 × exp(−0.2749/0.02585) = 4.81e-05
2.143 × exp(−0.4704/0.02585) = 2.683e-08
0.561 × exp(−0.4806/0.02585) = 4.73e-09
2 × exp(−0.5288/0.02585) = 2.619e-09
2 × exp(−0.5390/0.02585) = 1.763e-09
2 × exp(−0.5457/0.02585) = 1.36e-09
2 × exp(−0.5602/0.02585) = 7.776e-10
1 × exp(−0.5646/0.02585) = 3.277e-10
The other 2097 orderings add 5.035e-10.
Z = 1, so F = −kT ln Z = 0.0000 eV for the cell, or 0.00 meV/atom. The mean ΔE is 0.0000 eV, so S = ln Z + ⟨ΔE⟩/kT = 0.000 + 0.001 = 0.001 k for the cell, against ln 18156204 = 16.715 k for a random arrangement.

At 900 K, kT = 0.07756 eV. For F1, the 10 largest terms g exp(−ΔE/kT), with ΔE in eV for the cell of 48 atoms above its lowest ordering, and g the number of arrangements that an ordering stands for:
1 × exp(−0.0000/0.07756) = 1
2 × exp(−0.2749/0.07756) = 0.05773
1 × exp(−0.2482/0.07756) = 0.04075
2.143 × exp(−0.4704/0.07756) = 0.004975
2 × exp(−0.5288/0.07756) = 0.002188
2 × exp(−0.5390/0.07756) = 0.001918
2 × exp(−0.5457/0.07756) = 0.001759
2 × exp(−0.5602/0.07756) = 0.00146
0.561 × exp(−0.4806/0.07756) = 0.001142
2 × exp(−0.5982/0.07756) = 0.0008936
The other 2097 orderings add 0.007911.
Z = 1.121, so F = −kT ln Z = -0.0088 eV for the cell, or -0.18 meV/atom. The mean ΔE is 0.0348 eV, so S = ln Z + ⟨ΔE⟩/kT = 0.114 + 0.449 = 0.563 k for the cell, against ln 18156204 = 16.715 k for a random arrangement.

For F1 against temperature: the mean energy and the free energy of the arrangements (meV/atom above the lowest state, without vibrations), their entropy and heat capacity (k per atom), the lowest ordering's share, and the Warren–Cowley parameters of nearest shared sites (O-F), which are negative where unlike neighbours are commoner than by chance. Where the atoms' sizes differ much, that shell can miss the longer bonds, and since the parameters are normalised by the overall composition they can then pass their usual bounds. An ordering's symmetry copies count as arrangements here. A random arrangement's entropy is 0.348 k per atom.
100 K: E +3.5, F +3.5, S 0.000, C 0.000, lowest 100%, α -0.18
200 K: E +3.5, F +3.5, S 0.000, C 0.000, lowest 100%, α -0.18
300 K: E +3.5, F +3.5, S 0.000, C 0.000, lowest 100%, α -0.18
450 K: E +3.5, F +3.5, S 0.001, C 0.003, lowest 100%, α -0.18
600 K: E +3.6, F +3.5, S 0.002, C 0.011, lowest 98%, α -0.17
750 K: E +3.8, F +3.4, S 0.006, C 0.023, lowest 95%, α -0.16
900 K: E +4.2, F +3.3, S 0.012, C 0.042, lowest 89%, α -0.14
1050 K: E +4.9, F +3.1, S 0.020, C 0.068, lowest 81%, α -0.12; 1.6% rests on samples worth 2 independent ones
1200 K: E +6.0, F +2.8, S 0.031, C 0.101, lowest 72%, α -0.10; 3.3% rests on samples worth 4 independent ones
1500 K: E +9.5, F +1.6, S 0.061, C 0.165, lowest 50%, α -0.06; 2.0% has left the framework; 10% rests on samples worth 9 independent ones
1800 K: E +14.3, F -0.4, S 0.095, C 0.205, lowest 30%, α -0.04; 2.7% has left the framework; 21% rests on samples worth 21 independent ones

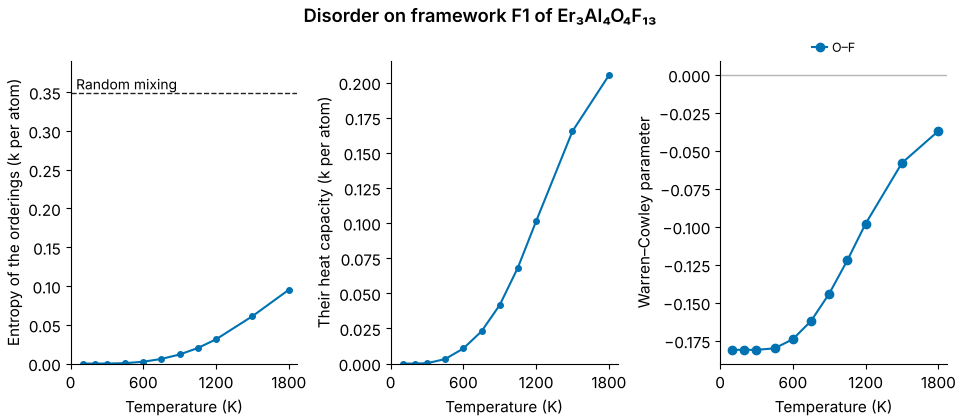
The orderings of framework F1 in equilibrium, without vibrations. Their entropy is 0.000 k per atom at 300 K and 0.012 at 900 K, against 0.348 for random mixing. A negative Warren–Cowley parameter means that unlike neighbours are commoner than by chance.

The lowest ordering of F1:
P1; a 4.867, b 5.150, c 11.391, α 83.1, β 83.7, γ 85.2
Er 0.561 0.479 0.080
Er 0.297 0.194 0.435
Er 0.298 0.479 0.778
Al 0.029 0.776 0.263
Al 0.681 0.964 0.861
Al 0.842 0.636 0.519
Al 0.180 0.986 0.997
O 0.397 0.748 0.906
O 0.246 0.786 0.131
O 0.461 0.208 0.946
O 0.091 0.577 0.391
F 0.846 0.820 0.998
F 0.009 0.080 0.309
F 0.089 0.409 0.610
F 0.571 0.132 0.730
F 0.472 0.249 0.246
F 0.979 0.254 0.063
F 0.034 0.904 0.550
F 0.590 0.659 0.647
F 0.734 0.682 0.219
F 0.904 0.712 0.797
F 0.657 0.358 0.493
F 0.000 0.154 0.851
F 0.607 0.854 0.438
Er has 7 O/F at 2.12–2.47 Å; Al has 4 or 6 O/F at 1.70–2.02 Å.
Volume 11.71 Å³/atom. Energy +3.5 meV/atom.

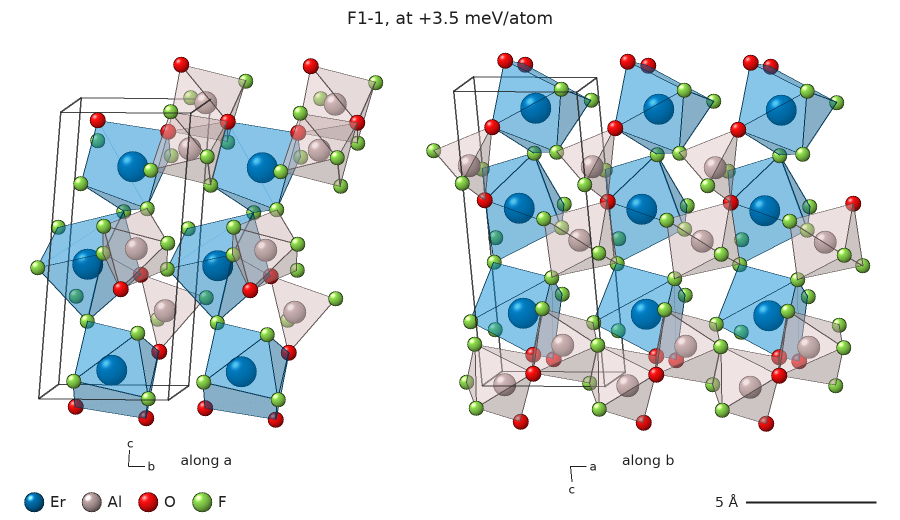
F1-1, at +3.5 meV/atom, seen along a (left) and along b (right), with its conventional cell outlined. Polyhedra are drawn round Er and Al.

The special quasirandom structure of F1, relaxed:
P1; a 6.624, b 7.688, c 12.500, α 84.4, β 79.1, γ 88.8
Er 0.086 0.428 0.935
Er 0.099 0.837 0.512
Er 0.839 0.507 0.292
Er 0.505 0.034 0.875
Er 0.640 0.296 0.556
Er 0.421 0.123 0.297
Al 0.444 0.682 0.703
Al 0.942 0.138 0.169
Al 0.146 0.322 0.481
Al 0.500 0.326 0.027
Al 0.122 0.166 0.693
Al 0.351 0.551 0.178
Al 0.609 0.808 0.480
Al 0.972 0.896 0.004
O 0.122 0.624 0.237
O 0.368 0.286 0.924
O 0.914 0.355 0.425
O 0.740 0.212 0.257
O 0.178 0.093 0.440
O 0.306 0.268 0.590
O 0.409 0.332 0.165
O 0.380 0.786 0.587
F 0.021 0.363 0.120
F 0.742 0.404 0.973
F 0.988 0.134 0.016
F 0.958 0.673 0.004
F 0.018 0.973 0.664
F 0.856 0.806 0.391
F 0.217 0.613 0.792
F 0.608 0.573 0.459
F 0.761 0.770 0.589
F 0.014 0.287 0.802
F 0.163 0.056 0.205
F 0.141 0.555 0.503
F 0.864 0.914 0.142
F 0.941 0.283 0.618
F 0.236 0.895 0.982
F 0.250 0.038 0.785
F 0.386 0.569 0.029
F 0.574 0.099 0.039
F 0.568 0.488 0.687
F 0.379 0.371 0.375
F 0.629 0.135 0.715
F 0.827 0.938 0.904
F 0.458 0.846 0.373
F 0.543 0.781 0.798
F 0.578 0.632 0.202
F 0.627 0.044 0.480
Er has 5 to 7 O/F at 2.07–2.47 Å; Al has 4 to 6 O/F at 1.66–1.98 Å (uncounted ones from 2.00).
Volume 12.96 Å³/atom. Energy +112.4 meV/atom.

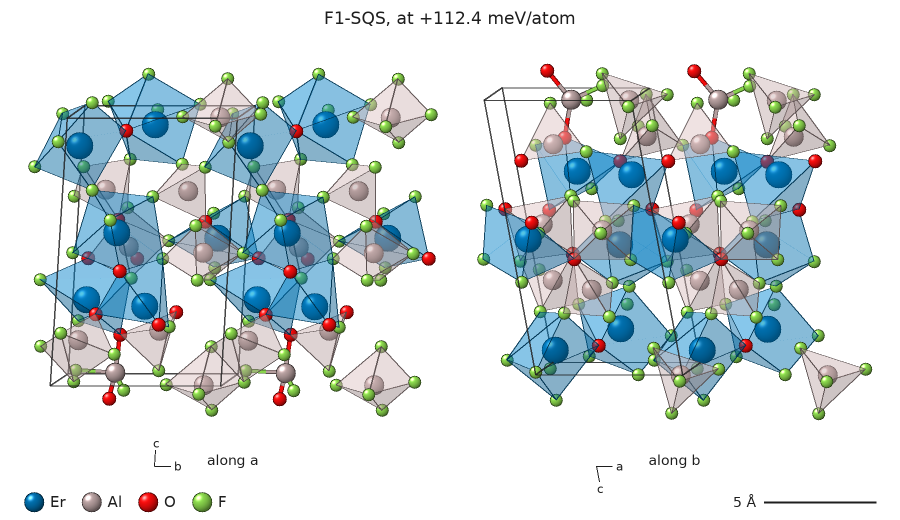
F1-SQS, at +112.4 meV/atom, seen along a (left) and along b (right), with its conventional cell outlined. Polyhedra are drawn round Er and Al where four to nine neighbours enclose it.

## Framework F2

Framework F2 was taken from state S9. In its cell of 48 atoms, O and F share sites, which gives 18156204 arrangements. With the shared sites taken as alike it has space group P1, and 2 symmetry operations map the cell on itself. 787 distinct ones were relaxed. A lattice cluster expansion proposed most of them, by importance sampling, but every energy is the potential's own. In 222 the atoms left the framework as they relaxed.

At 300 K, kT = 0.02585 eV. For F2, the 10 largest terms g exp(−ΔE/kT), with ΔE in eV for the cell of 48 atoms above its lowest ordering, and g the number of arrangements that an ordering stands for:
1 × exp(−0.0000/0.02585) = 1
2 × exp(−0.3367/0.02585) = 4.418e-06
2 × exp(−0.3439/0.02585) = 3.338e-06
2 × exp(−0.3580/0.02585) = 1.934e-06
2 × exp(−0.3638/0.02585) = 1.547e-06
2 × exp(−0.3745/0.02585) = 1.023e-06
2 × exp(−0.4004/0.02585) = 3.76e-07
4.997 × exp(−0.4984/0.02585) = 2.116e-08
2 × exp(−0.4847/0.02585) = 1.443e-08
2 × exp(−0.5307/0.02585) = 2.427e-09
The other 777 orderings add 2.345e-09.
Z = 1, so F = −kT ln Z = 0.0000 eV for the cell, or 0.00 meV/atom. The mean ΔE is 0.0000 eV, so S = ln Z + ⟨ΔE⟩/kT = 0.000 + 0.000 = 0.000 k for the cell, against ln 18156204 = 16.715 k for a random arrangement.

At 900 K, kT = 0.07756 eV. For F2, the 10 largest terms g exp(−ΔE/kT), with ΔE in eV for the cell of 48 atoms above its lowest ordering, and g the number of arrangements that an ordering stands for:
1 × exp(−0.0000/0.07756) = 1
2 × exp(−0.3367/0.07756) = 0.02605
2 × exp(−0.3439/0.07756) = 0.02372
2 × exp(−0.3580/0.07756) = 0.01978
2 × exp(−0.3638/0.07756) = 0.01836
2 × exp(−0.3745/0.07756) = 0.01599
2 × exp(−0.4004/0.07756) = 0.01146
4.997 × exp(−0.4984/0.07756) = 0.008084
2 × exp(−0.4847/0.07756) = 0.003864
2 × exp(−0.5307/0.07756) = 0.002133
The other 777 orderings add 0.009318.
Z = 1.139, so F = −kT ln Z = -0.0101 eV for the cell, or -0.21 meV/atom. The mean ΔE is 0.0477 eV, so S = ln Z + ⟨ΔE⟩/kT = 0.130 + 0.615 = 0.745 k for the cell, against ln 18156204 = 16.715 k for a random arrangement.

For F2 against temperature: the mean energy and the free energy of the arrangements (meV/atom above the lowest state, without vibrations), their entropy and heat capacity (k per atom), the lowest ordering's share, and the Warren–Cowley parameters of nearest shared sites (O-F), which are negative where unlike neighbours are commoner than by chance. Where the atoms' sizes differ much, that shell can miss the longer bonds, and since the parameters are normalised by the overall composition they can then pass their usual bounds. An ordering's symmetry copies count as arrangements here. A random arrangement's entropy is 0.348 k per atom.
100 K: E +4.1, F +4.1, S 0.000, C 0.000, lowest 100%, α -0.03
200 K: E +4.1, F +4.1, S 0.000, C 0.000, lowest 100%, α -0.03
300 K: E +4.1, F +4.1, S 0.000, C 0.000, lowest 100%, α -0.03
450 K: E +4.1, F +4.1, S 0.000, C 0.002, lowest 100%, α -0.03
600 K: E +4.2, F +4.1, S 0.002, C 0.013, lowest 99%, α -0.03
750 K: E +4.5, F +4.1, S 0.007, C 0.034, lowest 95%, α -0.03
900 K: E +5.1, F +3.9, S 0.016, C 0.060, lowest 88%, α -0.03
1050 K: E +6.1, F +3.7, S 0.027, C 0.082, lowest 78%, α -0.03; 1.8% rests on samples worth 1 independent ones
1200 K: E +7.2, F +3.2, S 0.039, C 0.099, lowest 66%, α -0.03; 3.5% rests on samples worth 2 independent ones
1500 K: E +10.1, F +1.9, S 0.063, C 0.124, lowest 44%, α -0.04; 9.3% rests on samples worth 4 independent ones
1800 K: E +13.7, F 0.0, S 0.088, C 0.151, lowest 27%, α -0.04; 19% rests on samples worth 9 independent ones

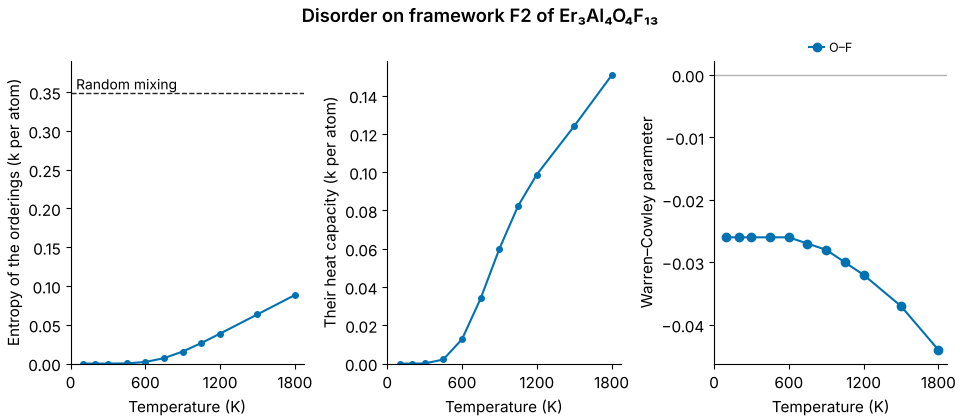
The orderings of framework F2 in equilibrium, without vibrations. Their entropy is 0.000 k per atom at 300 K and 0.016 at 900 K, against 0.348 for random mixing. A negative Warren–Cowley parameter means that unlike neighbours are commoner than by chance.

The lowest ordering of F2:
P1; a 4.871, b 7.265, c 8.233, α 95.7, β 105.8, γ 92.2
Er 0.393 0.350 0.430
Er 0.347 0.817 0.835
Er 0.267 0.847 0.370
Al 0.662 0.477 0.145
Al 0.874 0.097 0.638
Al 0.049 0.122 0.042
Al 0.764 0.455 0.852
O 0.504 0.557 0.937
O 0.706 0.310 0.667
O 0.099 0.067 0.840
O 0.893 0.346 0.037
F 0.561 0.943 0.652
F 0.939 0.651 0.814
F 0.347 0.621 0.564
F 0.265 0.898 0.099
F 0.615 0.075 0.411
F 0.833 0.415 0.355
F 0.082 0.113 0.269
F 0.880 0.695 0.219
F 0.413 0.589 0.263
F 0.998 0.876 0.550
F 0.725 0.980 0.998
F 0.148 0.206 0.569
F 0.412 0.270 0.140
Er has 7 or 8 O/F at 2.15–2.53 Å (uncounted ones from 2.58); Al has 4 or 6 O/F at 1.71–2.00 Å.
Volume 11.60 Å³/atom. Energy +4.1 meV/atom.

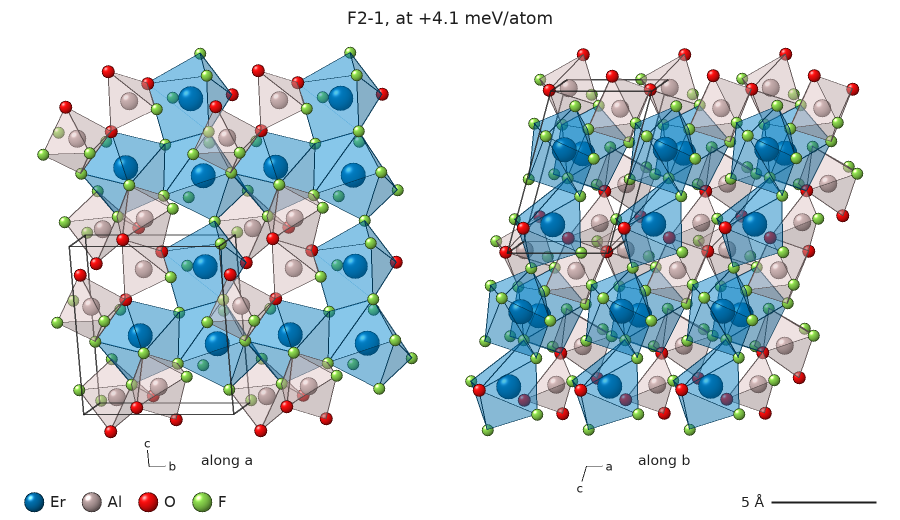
F2-1, at +4.1 meV/atom, seen along a (left) and along b (right), with its conventional cell outlined. Polyhedra are drawn round Er and Al.

The special quasirandom structure of F2, relaxed:
P1; a 8.377, b 8.632, c 9.374, α 112.9, β 107.5, γ 93.1
Er 0.588 0.147 0.796
Er 0.206 0.168 0.355
Er 0.666 0.392 0.540
Er 0.591 0.624 0.294
Er 0.181 0.671 0.825
Er 0.608 0.864 0.033
Al 0.827 0.496 0.996
Al 0.400 0.175 0.119
Al 0.942 0.043 0.977
Al 0.179 0.176 0.703
Al 0.835 0.983 0.503
Al 0.370 0.671 0.596
Al 0.951 0.567 0.404
Al 0.143 0.700 0.216
O 0.150 0.659 0.574
O 0.968 0.575 0.212
O 0.714 0.362 0.784
O 0.436 0.704 0.804
O 0.188 0.904 0.250
O 0.742 0.457 0.364
O 0.453 0.201 0.320
O 0.854 0.770 0.451
F 0.366 0.440 0.529
F 0.057 0.057 0.492
F 0.321 0.142 0.858
F 0.177 0.387 0.761
F 0.351 0.189 0.626
F 0.918 0.550 0.690
F 0.585 0.136 0.055
F 0.647 0.442 0.044
F 0.724 0.941 0.860
F 0.791 0.696 0.006
F 0.032 0.354 0.351
F 0.406 0.894 0.634
F 0.874 0.229 0.972
F 0.343 0.947 0.015
F 0.068 0.575 0.996
F 0.317 0.646 0.328
F 0.158 0.162 0.091
F 0.429 0.681 0.073
F 0.909 0.034 0.146
F 0.568 0.650 0.545
F 0.672 0.997 0.589
F 0.820 0.190 0.509
F 0.998 0.093 0.727
F 0.679 0.903 0.292
F 0.016 0.874 0.870
F 0.397 0.380 0.134
Er has 6 to 8 O/F at 2.05–2.47 Å (uncounted ones from 2.49); Al has 4 to 6 O/F at 1.66–1.98 Å.
Volume 12.16 Å³/atom. Energy +126.5 meV/atom.

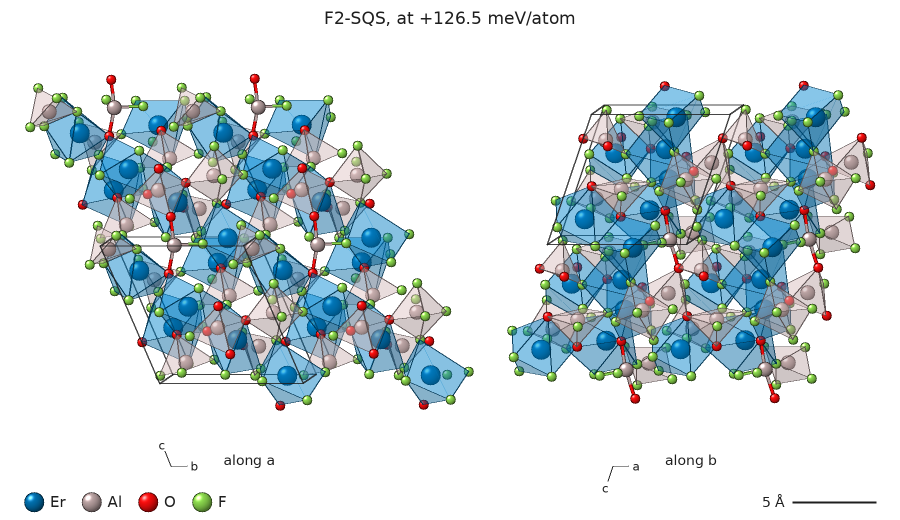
F2-SQS, at +126.5 meV/atom, seen along a (left) and along b (right), with its conventional cell outlined. Polyhedra are drawn round Er and Al where four to nine neighbours enclose it.

## Framework F3

Framework F3 was taken from state S16. In its cell of 48 atoms, O and F share sites, which gives 18156204 arrangements. With the shared sites taken as alike it has space group P1, and 1 symmetry operations map the cell on itself. 1034 distinct ones were relaxed. A lattice cluster expansion proposed most of them, by importance sampling, but every energy is the potential's own. In 321 the atoms left the framework as they relaxed.

At 300 K, kT = 0.02585 eV. For F3, the 10 largest terms g exp(−ΔE/kT), with ΔE in eV for the cell of 48 atoms above its lowest ordering, and g the number of arrangements that an ordering stands for:
1 × exp(−0.0000/0.02585) = 1
1 × exp(−0.0350/0.02585) = 0.2578
1 × exp(−0.0355/0.02585) = 0.2536
1 × exp(−0.0540/0.02585) = 0.1236
1 × exp(−0.1279/0.02585) = 0.007096
6.151 × exp(−0.2003/0.02585) = 0.00266
1 × exp(−0.2061/0.02585) = 0.0003447
1 × exp(−0.2064/0.02585) = 0.0003403
1 × exp(−0.2349/0.02585) = 0.0001131
1 × exp(−0.2352/0.02585) = 0.0001121
The other 1024 orderings add 7.28e-05.
Z = 1.646, so F = −kT ln Z = -0.0129 eV for the cell, or -0.27 meV/atom. The mean ΔE is 0.0160 eV, so S = ln Z + ⟨ΔE⟩/kT = 0.498 + 0.620 = 1.118 k for the cell, against ln 18156204 = 16.715 k for a random arrangement.

At 900 K, kT = 0.07756 eV. For F3, the 10 largest terms g exp(−ΔE/kT), with ΔE in eV for the cell of 48 atoms above its lowest ordering, and g the number of arrangements that an ordering stands for:
1 × exp(−0.0000/0.07756) = 1
1 × exp(−0.0350/0.07756) = 0.6365
1 × exp(−0.0355/0.07756) = 0.6329
1 × exp(−0.0540/0.07756) = 0.4981
6.151 × exp(−0.2003/0.07756) = 0.4651
1 × exp(−0.1279/0.07756) = 0.1922
1 × exp(−0.2061/0.07756) = 0.07012
1 × exp(−0.2064/0.07756) = 0.06981
1 × exp(−0.2349/0.07756) = 0.04837
1 × exp(−0.2352/0.07756) = 0.04822
The other 1024 orderings add 0.2827.
Z = 3.944, so F = −kT ln Z = -0.1064 eV for the cell, or -2.22 meV/atom. The mean ΔE is 0.0943 eV, so S = ln Z + ⟨ΔE⟩/kT = 1.372 + 1.216 = 2.589 k for the cell, against ln 18156204 = 16.715 k for a random arrangement.

For F3 against temperature: the mean energy and the free energy of the arrangements (meV/atom above the lowest state, without vibrations), their entropy and heat capacity (k per atom), the lowest ordering's share, and the Warren–Cowley parameters of nearest shared sites (O-F), which are negative where unlike neighbours are commoner than by chance. Where the atoms' sizes differ much, that shell can miss the longer bonds, and since the parameters are normalised by the overall composition they can then pass their usual bounds. An ordering's symmetry copies count as arrangements here. A random arrangement's entropy is 0.348 k per atom.
100 K: E +8.8, F +8.7, S 0.004, C 0.012, lowest 97%, α -0.10
200 K: E +8.9, F +8.7, S 0.016, C 0.019, lowest 77%, α -0.06
300 K: E +9.1, F +8.5, S 0.023, C 0.016, lowest 61%, α -0.03
450 K: E +9.3, F +8.1, S 0.030, C 0.020, lowest 47%, α 0.00; 1.7% rests on samples worth 1 independent ones
600 K: E +9.6, F +7.7, S 0.037, C 0.029, lowest 38%, α 0.01; 5.0% rests on samples worth 1 independent ones
750 K: E +10.1, F +7.2, S 0.045, C 0.041, lowest 31%, α 0.02; 10% rests on samples worth 1 independent ones
900 K: E +10.7, F +6.5, S 0.054, C 0.060, lowest 25%, α 0.03; 15% rests on samples worth 2 independent ones
1050 K: E +11.7, F +5.8, S 0.065, C 0.087, lowest 21%, α 0.03; 22% rests on samples worth 2 independent ones
1200 K: E +13.0, F +4.8, S 0.078, C 0.113, lowest 16%, α 0.03; 30% rests on samples worth 4 independent ones
1500 K: E +16.3, F +2.4, S 0.107, C 0.135, lowest 10%, α 0.02; 47% rests on samples worth 8 independent ones
1800 K: E +19.6, F -0.6, S 0.131, C 0.123, lowest 5.5%, α 0.01; 62% rests on samples worth 9 independent ones

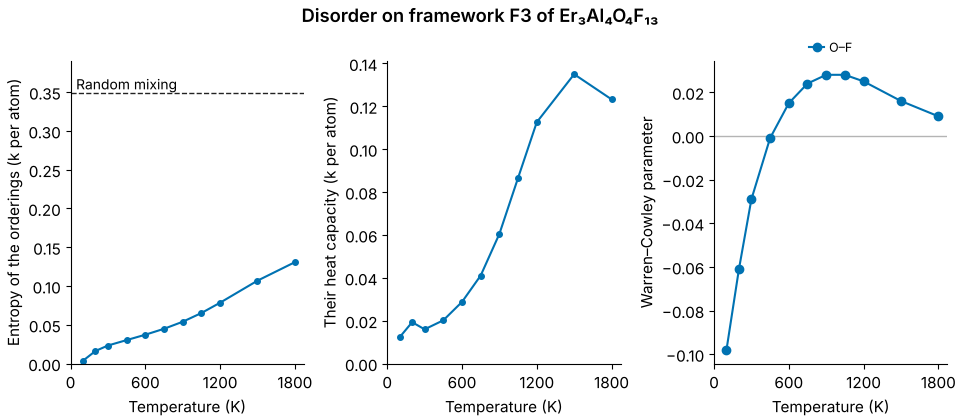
The orderings of framework F3 in equilibrium, without vibrations. Their entropy is 0.023 k per atom at 300 K and 0.054 at 900 K, against 0.348 for random mixing. A negative Warren–Cowley parameter means that unlike neighbours are commoner than by chance.

The lowest ordering of F3:
P1; a 5.051, b 9.929, c 12.084, α 95.9, β 101.6, γ 95.6
Er 0.325 0.855 0.040
Er 0.205 0.543 0.817
Er 0.570 0.906 0.510
Er 0.397 0.359 0.067
Er 0.232 0.048 0.794
Er 0.589 0.402 0.559
Al 0.026 0.617 0.488
Al 0.236 0.643 0.249
Al 0.774 0.827 0.854
Al 0.864 0.584 0.008
Al 0.021 0.125 0.466
Al 0.434 0.110 0.291
Al 0.726 0.323 0.871
Al 0.798 0.077 0.995
O 0.031 0.968 0.943
O 0.141 0.687 0.116
O 0.537 0.940 0.899
O 0.989 0.697 0.902
O 0.585 0.210 0.966
O 0.043 0.437 0.959
O 0.558 0.468 0.918
O 0.679 0.055 0.391
F 0.017 0.649 0.339
F 0.951 0.574 0.625
F 0.622 0.712 0.020
F 0.479 0.764 0.329
F 0.771 0.503 0.128
F 0.169 0.970 0.435
F 0.438 0.974 0.664
F 0.715 0.511 0.429
F 0.264 0.977 0.195
F 0.893 0.871 0.733
F 0.868 0.765 0.509
F 0.491 0.710 0.785
F 0.342 0.718 0.541
F 0.076 0.194 0.077
F 0.164 0.178 0.339
F 0.947 0.059 0.596
F 0.434 0.241 0.764
F 0.547 0.239 0.223
F 0.704 0.006 0.112
F 0.219 0.479 0.466
F 0.371 0.463 0.680
F 0.326 0.483 0.227
F 0.931 0.184 0.843
F 0.895 0.280 0.507
F 0.840 0.387 0.743
F 0.357 0.201 0.539
Er has 7 O/F at 2.07–2.55 Å; Al has 4 to 6 O/F at 1.70–1.94 Å.
Volume 12.21 Å³/atom. Energy +8.8 meV/atom.

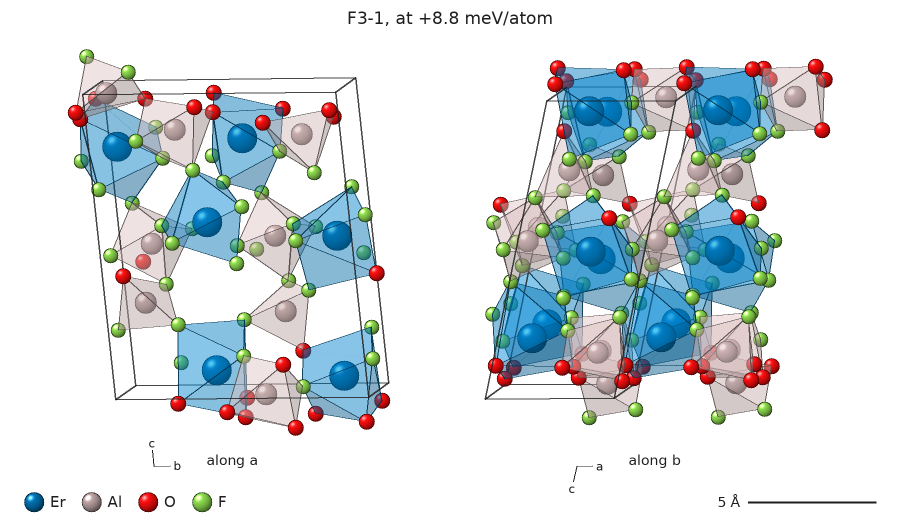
F3-1, at +8.8 meV/atom, seen along a (left) and along b (right), with its conventional cell outlined. Polyhedra are drawn round Er and Al.

The special quasirandom structure of F3, relaxed:
P1; a 5.099, b 9.863, c 13.262, α 80.4, β 79.8, γ 87.3
Er 0.776 0.855 0.938
Er 0.496 0.408 0.332
Er 0.935 0.919 0.500
Er 0.749 0.369 0.871
Er 0.495 0.040 0.284
Er 0.918 0.319 0.541
Al 0.441 0.617 0.526
Al 0.045 0.687 0.734
Al 0.110 0.836 0.239
Al 0.175 0.599 0.962
Al 0.432 0.120 0.526
Al 0.038 0.139 0.753
Al 0.161 0.326 0.153
Al 0.195 0.118 0.971
O 0.039 0.702 0.860
O 0.153 0.921 0.338
O 0.930 0.981 0.807
O 0.087 0.219 0.863
O 0.207 0.192 0.630
O 0.632 0.038 0.419
O 0.379 0.256 0.231
O 0.575 0.289 0.463
F 0.925 0.008 0.022
F 0.321 0.940 0.143
F 0.973 0.696 0.050
F 0.349 0.657 0.665
F 0.543 0.590 0.393
F 0.461 0.697 0.959
F 0.850 0.796 0.668
F 0.380 0.490 0.880
F 0.281 0.954 0.578
F 0.681 0.501 0.575
F 0.788 0.878 0.223
F 0.663 0.756 0.497
F 0.201 0.672 0.238
F 0.174 0.726 0.499
F 0.485 0.214 0.976
F 0.913 0.465 0.981
F 0.289 0.471 0.074
F 0.758 0.263 0.735
F 0.398 0.984 0.934
F 0.210 0.479 0.555
F 0.072 0.418 0.381
F 0.719 0.087 0.594
F 0.902 0.528 0.746
F 0.058 0.209 0.085
F 0.864 0.383 0.212
F 0.148 0.147 0.449
Er has 4 to 8 O/F at 2.02–2.53 Å (uncounted ones from 2.56); Al has 4 to 6 O/F at 1.66–1.93 Å.
Volume 13.48 Å³/atom. Energy +117.9 meV/atom.

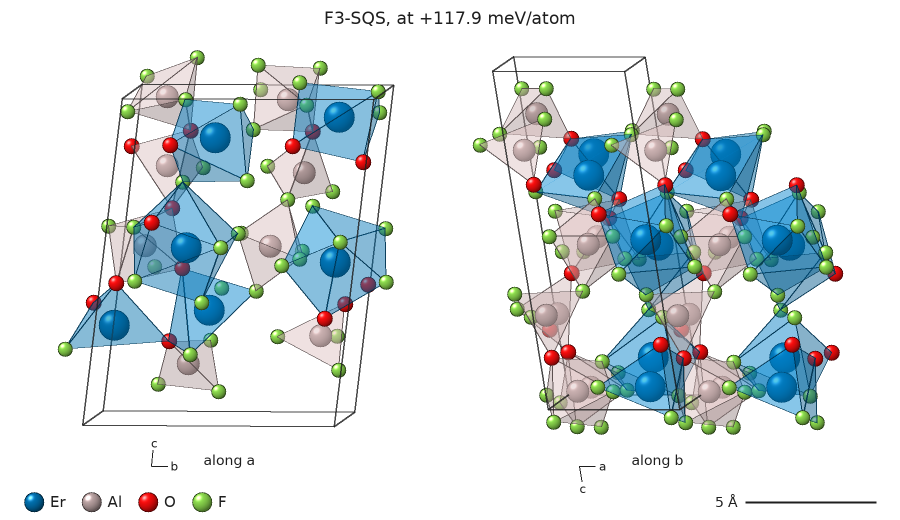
F3-SQS, at +117.9 meV/atom, seen along a (left) and along b (right), with its conventional cell outlined. Polyhedra are drawn round Er and Al.

## Competing phases

79 phases of these elements were relaxed in the same potential. They are known or predicted structures, some with an element swapped. The lowest mixture of them with the composition Er3Al4O4F13, by shares of the atoms, with formation energies in eV per atom:
0.2778 of Al2O3 (R-3c), -3.4588
0.2222 of AlF3 (R-3c), -3.8953
The mixture's formation energy is -4.0208 and that of the lowest state of Er3Al4O4F13 is -3.9255 eV per atom, so the crystal lies 95.3 meV/atom above the mixture at 0 K, without zero-point energy. A competing phase that the list lacks would raise that height.

Other phases, with the space group that each started in, its formation energy in eV per atom and its height in meV per atom above that mixture's plane, which isn't unique, as the mixture has fewer phases than elements:
Al (Fm-3m) 0.000, 0
AlF3 (P321) -3.887, +8
AlF3 (Pm-3m) -3.887, +8
AlF3 (Cmcm) -3.885, +10
Al (P63/mmc) 0.014, +14
Al2O3 (C2/m) -3.433, +26
Al2O3 (Pna21) -3.430, +29
ErAl3 (Pm-3m) -0.461, +32
Al (P63/mmc) 0.035, +35
ErAl3 (R-3m) -0.456, +37
ErAlF6 (Fm-3m) -4.102, +40
ErAl3 (R-3m) -0.451, +42
ErAl4 (Imma) -0.352, +43
AlOF (Pnma) -3.609, +44
Er3O2F5 (Pnma) -4.271, +71
ErAl5 (P6322) -0.254, +75
Er3Al5O12 (Ia-3d) -3.679, +76
Er3Al11 (Immm) -0.336, +87
Al (Im-3m) 0.105, +105
Er5O4F7 (C2) -4.221, +110
Er2Al17 (P63/mmc) -0.092, +115
ErAlO3 (Pnma) -3.732, +121
ErAl2 (Fd-3m) -0.535, +123
ErOF (R-3m) -4.174, +137
ErOF (P21/c) -4.170, +141
ErAl2 (P6/mmm) -0.511, +147
ErOF (P4/nmm) -4.157, +154
ErAlO3 (Imma) -3.699, +155
ErAlO3 (R-3c) -3.696, +158
Er3Al5 (Pnma) -0.467, +273
Er3Al5 (Cmcm) -0.462, +278
Er2Al3 (Fdd2) -0.466, +324
Al5O8 (P63mc) -3.167, +380
Er3Al4 (Immm) -0.459, +387
Er6Al7 (R-3m) -0.417, +494
ErAl (Pbcm) -0.450, +537
ErAl (Cmcm) -0.434, +553
ErAl (Pm-3m) -0.429, +558
ErAl (Cmcm) -0.418, +568
Er16Al13 (P-62m) -0.388, +701
Er4Al3 (R-3) -0.355, +773
Er3Al2 (I4/mcm) -0.373, +812
Er3Al2 (P42/mnm) -0.367, +817
Er3AlO (Pm-3m) -1.464, +874
Er5Al3 (I4/mcm) -0.341, +892
Er5Al3 (P63/mcm) -0.317, +917
Er2Al (Pnma) -0.334, +982
Er2Al (P63/mmc) -0.334, +982
Er3Al (P63/mmc) -0.231, +1249
Er3Al (Pm-3m) -0.225, +1256
Er4Al (I4/mmm) -0.158, +1421
Er5Al (C2/m) -0.116, +1529
Er (P63/mmc) 0.000, +1974
Er (R-3m) 0.008, +1982
Er (P63/mmc) 0.013, +1986
Er (Fm-3m) 0.029, +2003
F2 (C2/c) 0.000, +5194
F2 (Cmce) 0.001, +5194
F2 (C2/m) 0.002, +5196
OF3 (P1) 0.064, +5400
OF2 (Pnma) 0.077, +5461
OF (P1) 0.048, +5527
O2F (P1) 0.054, +5628
O2 (P41212) -0.002, +5763
O2 (C2/m) 0.000, +5765

## The polymorphs against temperature

A polymorph is one ordered structure, or one framework with all its orderings, and states of nearly the same structure count as one. Its free energy is its static energy, with the free energy of its own orderings if it has any, plus harmonic vibrations, which for a framework are interpolated between those of up to three orderings. The symmetry copies of a framework's lowest ordering don't count as entropy in it, though some may remain where its symmetry wasn't found. Polymorphs don't mix: at each temperature the crystal takes the one of lowest free energy. The harmonic estimate flatters floppy frameworks, above all when hot, and knows nothing of melting. Orderings are worked out for only a few frameworks at most, so any other polymorph has no entropy of mixing, and its free energy is an upper bound.

The polymorphs in order of free energy at 300 K, with the space group (at a tolerance of its own, so it can differ from the other tables') and the volume in Å³/atom of the lowest state, and the energy in meV per atom above the products: static, and then the free energy at 100, 300, 600 and 900 K:
S2, P1, 12.35: +96.2; +94.0, +90.1, +83.8, +77.6 (orderings of one framework, which takes in F1)
S1, P1, 11.32: +95.3; +93.6, +90.5, +85.5, +80.6
S3, P1, 11.15: +96.5; +95.1, +92.3, +87.8, +83.4
S10, P1, 12.71: +100.9; +98.5, +94.1, +87.1, +80.2
F2, P1, 11.60: +99.4; +97.8, +95.2, +90.7, +86.0 (orderings of one framework)
S26, P1, 13.28: +106.4; +102.6, +96.2, +85.9, +75.5 (soft modes, so its free energy is rough)
F3, P1, 12.21: +104.0; +101.5, +97.3, +90.2, +82.5 (orderings of one framework)
S19, P1, 12.68: +105.4; +102.6, +98.3, +91.3, +84.2
S48, P1, 13.01: +109.2; +105.2, +98.9, +88.6, +78.2 (soft modes, so its free energy is rough)
S25, P1, 12.69: +106.3; +103.8, +99.2, +91.9, +84.6
S20, P1, 12.72: +105.8; +103.5, +99.3, +92.5, +85.8
S80, P1, 12.95: +111.9; +108.0, +101.5, +90.8, +80.1 (soft modes, so its free energy is rough)
S85, P1, 13.15: +112.2; +108.2, +101.8, +91.2, +80.7 (soft modes, so its free energy is rough)
S47, P1, 12.33: +109.2; +106.8, +102.9, +96.8, +90.5
S104, P1, 13.28: +113.3; +109.4, +103.1, +92.9, +82.6 (soft modes, so its free energy is rough)
S106, P1, 12.86: +113.3; +109.5, +103.2, +92.8, +82.3 (soft modes, so its free energy is rough)
S138, P1, 13.52: +114.7; +110.8, +104.0, +93.0, +82.0 (soft modes, so its free energy is rough)
S265, Cmc21, 12.53: +118.8; +114.9, +108.5, +98.0, +87.6 (vibrations borrowed from the most alike state; soft modes, so its free energy is rough)

Would Er3Al4O4F13 split into other compounds? At each temperature in K, its lowest polymorph, that polymorph's free energy in meV per atom above the products', so that it splits where this is positive, and the reaction:

The products are the lowest mixture of the competing phases at each temperature, as ordered harmonic solids or ideal gases at 1 bar. There are no liquids, so a temperature at which a gas appears is rough. They form no solid solutions, which flatters a hot crystal. Nothing here says how fast it would split.

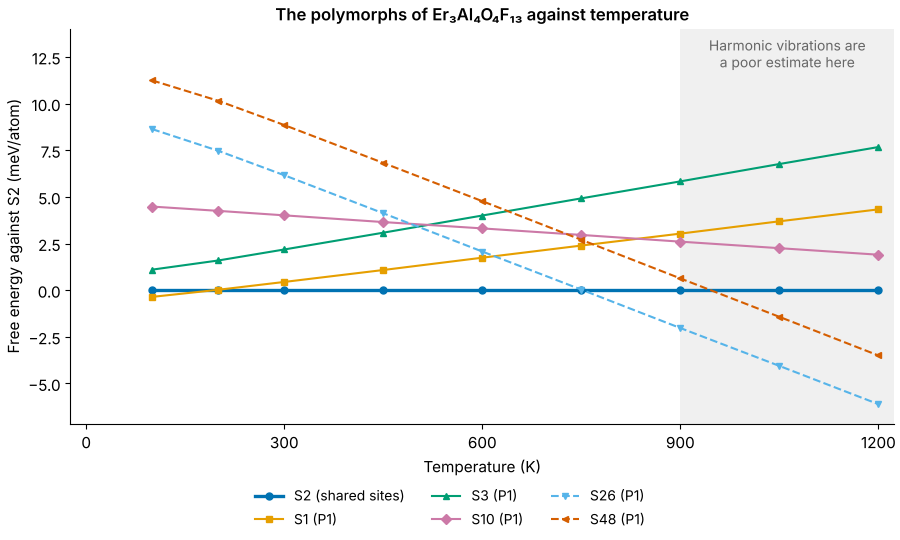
The free energies of the 6 polymorphs that come nearest to the lowest at some temperature up to 900 K, each with harmonic vibrations and any orderings of its own. The lowest is S1 at 100 K, S2 from 200 to 750 K and S26 at 900 K. The next is S1 at 300 K, 0.4 meV/atom higher, and S2 at 900 K, 2.0 meV/atom higher. Dashed lines are rough: S26 and S48 owe much to soft modes, where the harmonic estimate is poor.

